# Permittivity and Born charges: BaSrHgPbO4, polymorph F1

The nominal charges in BaSrHgPbO4 are Ba +2, Sr +2, Hg +2, Pb +2 and O -2.

The state of this polymorph that was run is F1-1.

## The electrons' response

A steady field polarises the electrons while the nuclei stay where they are. Density-functional perturbation theory gives that response, local fields included, here in r²SCAN in our DFT code, starting from a mesh of 5×3×3 k-points. The cell is the one that was relaxed for the vibrations, in r²SCAN+rVV10, and the axes are its Cartesian ones. The gap in this run is 2.78 eV.

It printed the following, with the sites numbered from 0 in the order O1, O2, O3, O4, Sr1, Ba1, Hg1, Pb1.

```
  ε∞ (high-frequency dielectric tensor):
        4.123657     0.000000     0.068016
        0.000000     4.541545     0.000000
        0.068016     0.000000     4.727800
  Born effective charges Z* (e; rows j = field, columns β = displacement):
    site 0:
        -1.90931    0.00000   -0.31429
        -0.00000   -1.65859    0.00000
        -0.08381    0.00000   -2.82992
    site 1:
        -1.73462    0.00000   -0.13635
        -0.00000   -1.68849    0.00000
        -0.05284    0.00000   -2.62796
    site 2:
        -1.96668    0.00000   -0.22809
        -0.00000   -2.05986    0.00000
         0.07713    0.00000   -3.31386
    site 3:
        -2.14214   -0.00000    0.07386
         0.00000   -3.64172    0.00000
        -0.11404    0.00000   -1.89456
    site 4:
         2.56061    0.00000    0.20134
        -0.00000    2.43538   -0.00000
        -0.14714   -0.00000    2.85894
    site 5:
         2.58991    0.00000   -0.17269
        -0.00000    2.74421   -0.00000
         0.03272   -0.00000    2.90985
    site 6:
         1.01628    0.00000    0.40244
         0.00000    0.58106   -0.00000
         0.17939   -0.00000    2.59771
    site 7:
         1.58597    0.00000    0.17377
        -0.00000    3.28802   -0.00000
         0.10860   -0.00000    2.29979
  Z* charge neutrality: 2.257e-2 e pre-enforcement
  solved inside a basis spanned on kpoints, on 6×4×4 k-points, its susceptibility summed on 8×6×6: ε∞ is read to err by 2.4e-2, Z* by 3.1e-2 e
```

From the change between its meshes, our DFT code puts the error of ε∞ at 0.024 and that of the charges at 0.031 e.

The principal values of the electronic permittivity ε∞ are 4.116, 4.542 and 4.735, with a mean of 4.464. Their square roots, 2.029, 2.131 and 2.176, are the refractive indices well below the gap and above the vibrations.

## Born charges

A Born charge Z*(αβ) is the dipole along α that appears for each Å that the atom moves along β, which is also the force along β in a field along α. The charges have to sum to zero over the cell. Our DFT code's raw ones missed that by 0.023 e, which it took off itself. The printed tensors come to the following in e, for one atom of each site:

| Site | Atoms | Mean | Principal values of the symmetric part |
| --- | --- | --- | --- |
| O1 | 1 | -2.133 | -2.87 -1.87 -1.66 |
| O2 | 1 | -2.017 | -2.64 -1.72 -1.69 |
| O3 | 1 | -2.447 | -3.32 -2.06 -1.96 |
| O4 | 1 | -2.559 | -3.64 -2.14 -1.89 |
| Sr1 | 1 | 2.618 | 2.44 2.56 2.86 |
| Ba1 | 1 | 2.748 | 2.58 2.74 2.92 |
| Hg1 | 1 | 1.398 | 0.58 0.96 2.65 |
| Pb1 | 1 | 2.391 | 1.56 2.33 3.29 |

The mean Born charges are -2.29 on O (nominally -2), +2.62 on Sr (nominally +2), +2.75 on Ba (nominally +2), +1.40 on Hg (nominally +2) and +2.39 on Pb (nominally +2). A Born charge differs from the ion's own charge because electrons shift along the bonds as their lengths change. The nominal charges are only those assumed for the formula, and needn't be the ions' own.

## The lattice's part

In a slow field the ions move too, along the modes that were calculated for the vibrations at Γ. A mode with the mass-weighted eigenvector e has the dipole p(α) = Σ Z*(αβ) e(β)/√m, summed over the atoms, and adds 4π(e²/4πε₀) p(α) p(β)/(V ω²) to the permittivity, where e²/4πε₀ = 14.400 eV Å.

For the mode that adds most, at 237 cm⁻¹ (A″), |p|² is 1.47871 e²/amu, ω² is 0.20729 eV/Å²/amu and V is 153.63 Å³. So it adds 4π × 14.400 × 1.47871/(153.63 × 0.20729) = 8.402 to the trace, or 2.801 to the mean. All the real modes that carry a dipole follow.

| cm⁻¹ | Symmetry | Dipole p (e/√amu) | Δε xx | yy | zz | yz | xz | xy | Mean |
| --- | --- | --- | --- | --- | --- | --- | --- | --- | --- |
| 44.3 | A′ | -0.0143 0.0000 -0.0482 | 0.033 | 0.000 | 0.380 | 0.000 | 0.112 | 0.000 | 0.138 |
| 53.4 | A″ | 0.0000 -0.0460 0.0000 | 0.000 | 0.238 | 0.000 | 0.000 | 0.000 | 0.000 | 0.079 |
| 65.6 | A′ | -0.0265 0.0000 0.0696 | 0.052 | 0.000 | 0.360 | 0.000 | -0.137 | 0.000 | 0.137 |
| 87.1 | A″ | 0.0000 0.0524 0.0000 | 0.000 | 0.116 | 0.000 | 0.000 | 0.000 | 0.000 | 0.039 |
| 87.6 | A′ | -0.0714 0.0000 -0.0720 | 0.213 | 0.000 | 0.216 | 0.000 | 0.215 | 0.000 | 0.143 |
| 99.3 | A″ | 0.0000 0.0303 0.0000 | 0.000 | 0.030 | 0.000 | 0.000 | 0.000 | 0.000 | 0.010 |
| 123.0 | A′ | 0.0350 0.0000 -0.1465 | 0.026 | 0.000 | 0.455 | 0.000 | -0.109 | 0.000 | 0.160 |
| 152.8 | A′ | -0.0361 0.0000 -0.3378 | 0.018 | 0.000 | 1.565 | 0.000 | 0.167 | 0.000 | 0.528 |
| 174.1 | A′ | -0.0743 0.0000 0.1404 | 0.058 | 0.000 | 0.208 | 0.000 | -0.110 | 0.000 | 0.089 |
| 222.4 | A″ | 0.0000 -0.2933 0.0000 | 0.000 | 0.557 | 0.000 | 0.000 | 0.000 | 0.000 | 0.186 |
| 233.8 | A′ | 0.3059 0.0000 0.0633 | 0.548 | 0.000 | 0.023 | 0.000 | 0.113 | 0.000 | 0.191 |
| 237.4 | A″ | 0.0000 1.2160 0.0000 | 0.000 | 8.402 | 0.000 | 0.000 | 0.000 | 0.000 | 2.801 |
| 259.4 | A′ | 0.7923 0.0000 -0.2652 | 2.988 | 0.000 | 0.335 | 0.000 | -1.000 | 0.000 | 1.107 |
| 265.7 | A′ | 0.2231 0.0000 0.2865 | 0.226 | 0.000 | 0.372 | 0.000 | 0.290 | 0.000 | 0.199 |
| 279.0 | A″ | 0.0000 0.2167 0.0000 | 0.000 | 0.193 | 0.000 | 0.000 | 0.000 | 0.000 | 0.064 |
| 282.9 | A″ | 0.0000 0.0563 0.0000 | 0.000 | 0.013 | 0.000 | 0.000 | 0.000 | 0.000 | 0.004 |
| 332.3 | A′ | 0.5170 0.0000 0.0022 | 0.775 | 0.000 | 0.000 | 0.000 | 0.003 | 0.000 | 0.258 |
| 371.3 | A′ | 0.0571 0.0000 0.5541 | 0.008 | 0.000 | 0.713 | 0.000 | 0.073 | 0.000 | 0.240 |
| 513.3 | A′ | -0.1245 0.0000 -0.9163 | 0.019 | 0.000 | 1.021 | 0.000 | 0.139 | 0.000 | 0.347 |
| 564.9 | A′ | -0.0877 0.0000 -0.4618 | 0.008 | 0.000 | 0.214 | 0.000 | 0.041 | 0.000 | 0.074 |
| 606.7 | A′ | -0.1386 0.0000 -0.6127 | 0.017 | 0.000 | 0.327 | 0.000 | 0.074 | 0.000 | 0.114 |

With ε∞, the static permittivity is:

```
 9.112   0.000  -0.060
 0.000  14.090   0.000
-0.060   0.000  10.917
```

Its principal values are 9.11, 10.92 and 14.09, with a mean of 11.37, of which the lattice gives 61%. It is the value at fixed cell shape, harmonic and at 0 K.

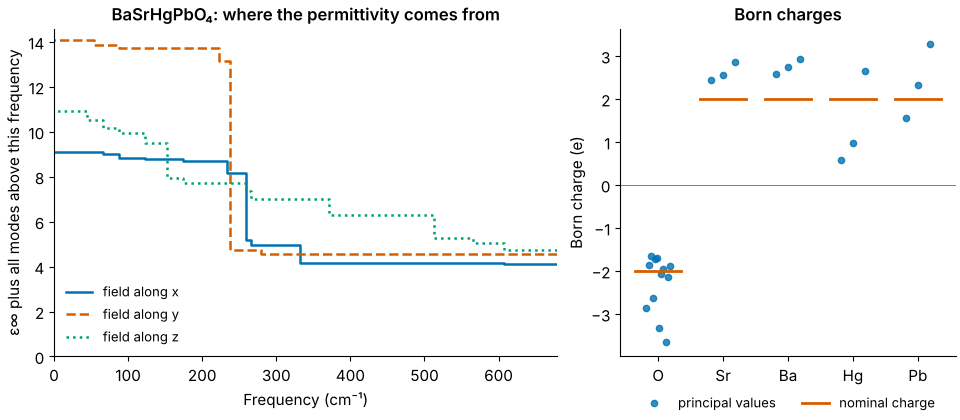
Left: the diagonal entries of the permittivity of polymorph F1 of BaSrHgPbO4, as ε∞ plus what each real polar mode adds, summed from the highest mode down, so that they reach the static values at zero frequency. Right: the three principal values of the Born charge of each site, by element.

## Longitudinal modes

A long longitudinal wave of polarisation carries its own field, which stiffens it. For a wave along the unit vector q, the dynamical matrix gains 4π(e²/4πε₀) (q·p)(q·p)′/(V q·ε∞·q) between any two polar modes. The table has the polar modes' frequencies in cm⁻¹, in order, without that field and for waves along each axis. A row needn't be one mode throughout, since the field mixes them.

| No field | q along x | q along y | q along z |
| --- | --- | --- | --- |
| 44.3 | 44.4 | 44.3 | 45.0 |
| 53.4 | 53.4 | 53.8 | 53.4 |
| 65.6 | 65.8 | 65.6 | 66.7 |
| 87.1 | 87.1 | 87.4 | 87.1 |
| 87.6 | 88.6 | 87.6 | 88.4 |
| 99.3 | 99.3 | 99.4 | 99.3 |
| 123.0 | 123.1 | 123.0 | 125.1 |
| 152.8 | 152.9 | 152.8 | 164.6 |
| 174.1 | 174.5 | 174.1 | 178.6 |
| 222.4 | 222.4 | 223.2 | 222.4 |
| 233.8 | 236.4 | 233.8 | 234.1 |
| 237.4 | 237.4 | 259.4 | 237.4 |
| 259.4 | 265.2 | 265.7 | 261.6 |
| 265.7 | 279.0 | 277.6 | 275.8 |
| 279.0 | 282.9 | 282.8 | 279.0 |
| 282.9 | 305.6 | 332.3 | 282.9 |
| 332.3 | 370.7 | 371.3 | 332.3 |
| 371.3 | 404.4 | 413.5 | 389.6 |
| 513.3 | 515.3 | 513.3 | 544.0 |
| 564.9 | 565.7 | 564.9 | 580.0 |
| 606.7 | 608.5 | 606.7 | 656.6 |

The Lyddane–Sachs–Teller relation checks the bookkeeping: the product of the squared frequencies with the field, over that without it, has to equal ε(0)/ε∞ along q. Along x the product is 2.210, and 9.112/4.124 = 2.210. Along y the product is 3.103, and 14.090/4.542 = 3.103. Along z the product is 2.309, and 10.917/4.728 = 2.309.

Over all directions the highest polar vibration reaches 658 cm⁻¹, against 607 without the field.

## Error bars

The response was calculated again on the same structure in HSE06, from a mesh of 4×3×3, to see how much rests on the functional. That run printed:

```
  ε∞ (high-frequency dielectric tensor):
        3.868833     0.000000     0.062141
        0.000000     4.240059     0.000000
        0.062141     0.000000     4.455353
  Born effective charges Z* (e; rows j = field, columns β = displacement):
    site 0:
        -1.92380    0.00000   -0.28505
         0.00000   -1.67928    0.00000
        -0.07214    0.00000   -2.74886
    site 1:
        -1.74923    0.00000   -0.13250
         0.00000   -1.71477    0.00000
        -0.07130    0.00000   -2.60225
    site 2:
        -1.95769   -0.00000   -0.20283
        -0.00000   -2.04100    0.00000
         0.06988    0.00000   -3.33317
    site 3:
        -2.19133   -0.00000    0.07945
        -0.00000   -3.65707    0.00000
        -0.10527    0.00000   -1.90768
    site 4:
         2.57076    0.00000    0.19933
        -0.00000    2.43838   -0.00000
        -0.12237   -0.00000    2.81820
    site 5:
         2.57684   -0.00000   -0.17010
         0.00000    2.73183   -0.00000
         0.01905   -0.00000    2.90351
    site 6:
         1.05320    0.00000    0.37877
        -0.00000    0.62833   -0.00000
         0.18509   -0.00000    2.54461
    site 7:
         1.62124    0.00000    0.13292
         0.00000    3.29360   -0.00000
         0.09705   -0.00000    2.32564
  Z* charge neutrality: 6.769e-6 e pre-enforcement
```

Its mean ε∞ is 4.1881, and its Born charges differ from the first run's by at most 0.082 e. Our DFT code warns that this run's mesh is coarse for a field.

The mean of ε∞ is 4.46 ± 0.03. Worked out again, it changes by 0.024 with ε∞ raised by the program's estimate of its error. With the field's response in HSE06 instead it is 4.19, which the error bar leaves out.

The mean static permittivity is 11.37 ± 0.13. Worked out again, it changes by 0.016 with every frequency raised by 0.10%, as the tests moved the first frozen mode, with its noise added in quadrature; by 0.118 with the Born charges raised by the program's estimate of their error; by 0.024 with ε∞ raised by the program's estimate of its error. In quadrature those give 0.122. With the field's response in HSE06 instead it is 11.12, which the error bar leaves out.

The error bars are numerical, and rounded up. They leave out the functional's own error, which is usually the larger, and all effects of temperature.

```
Our DFT code, r²SCAN, ε∞ and the Born charges: 8 atoms (Cm at rest), 5×3×3 k-points, 500 eV, 82 s on 16 CPU threads (Intel(R) Xeon(R) Processor @ 2.30GHz)
Our DFT code, HSE06, ε∞ and the Born charges: 8 atoms (Cm at rest), 4×3×3 k-points, 500 eV, 6.9 min on 16 CPU threads (Intel(R) Xeon(R) Processor @ 2.30GHz)
```

## Limits

The static value is harmonic, at 0 K and fixed cell shape, and leaves out any conduction by ions or electrons.
